# The electronic properties of each polymorph of ErAs3O9

The nominal charges in ErAs3O9 are Er +3, As +5 and O -2. A search with a learned interatomic potential found its low states, of which a few were chosen to stand for the rest. The states were relaxed in DFT (VASP 6.6.1, r²SCAN+rVV10, PAW, a cutoff of 600 eV, no spin-orbit coupling and no U), keeping their symmetry. They were picked by the potential's energies, as the lowest states of the close polymorphs and of some unlike ones, so some low states are left out. The relaxations used a coarser k-mesh than the final energies and bands. The 4f electrons of Er were held in the core. A structure is given by its space group, its conventional cell in Å and degrees, and one atom of each site, with its Wyckoff position and fractional coordinates. Wave vectors and meshes refer to the primitive cell that was calculated, which isn't always the one printed. An atom's neighbours are those within 1.2 times the distance of its nearest, with each distance scaled by the two atoms' covalent radii, and any within the sum of those radii.

The states, with their space group (at a looser tolerance than in the listed structures), their energy in meV per atom above the lowest in DFT and in the learned potential, their volume in Å³/atom, and their r²SCAN+rVV10 gap in eV:
S2 (an ordered state), P-3m1: 0.0, +0.3, 11.32, 4.07
S1 (an ordered state), R-3m: +0.1, 0.0, 11.39, 4.15
S3 (an ordered state), R-3m: +1.0, +1.1, 11.35, 4.09
S6 (an ordered state), P-3m1: +4.1, +5.5, 11.30, 4.13
S4 (an ordered state), P-3m1: +4.5, +4.5, 11.31, 4.15
S7 (an ordered state), R-3m: +4.7, +6.1, 11.30, 4.09
S5 (an ordered state), R-3m: +5.1, +5.1, 11.27, 4.08
S8 (an ordered state), R-3m: +9.2, +9.0, 11.23, 4.10
S11 (an ordered state), P212121: +31.1, +15.2, 12.02, 3.43
S13 (an ordered state), P-1: +46.9, +18.2, 14.90, 4.14
S12 (an ordered state), Pna21: +47.1, +16.6, 15.45, 4.08
S15 (an ordered state), P1: +51.8, +21.6, 15.20, 4.13, not fully relaxed
S30 (an ordered state), C2221: +60.9, +31.1, 13.63, 3.65

The polymorphs in DFT, with the static energy of the lowest state calculated for each, in meV per atom above the lowest of all and then against the competing mixture:
S2: 0.0, +19.8
S1: +0.1, +19.9
S3: +1.0, +20.8
S6: +4.1, +23.9
S4: +4.5, +24.3
S7: +4.7, +24.5
S5: +5.1, +24.9
S8: +9.2, +29.0
S11: +31.1, +50.9
S13: +46.9, +66.7
S12: +47.1, +66.9
S15: +51.8, +71.6
S30: +60.9, +80.7
In static DFT ErAs3O9 lies 19.8 meV/atom above As2O5 and ErAsO4, which are DFT's lowest mixture of the solids that the potential put in a mixture at any temperature. With the potential's free energies shifted by DFT, the lowest polymorph with DFT and its free energy above the products in meV per atom are S2 at +21.0 at 100 K, S2 at +21.8 at 300 K, S2 at +23.0 at 450 K, S2 at +24.9 at 600 K and S13 at +23.0 at 900 K. On that basis, at 100, 300, 450, 600 and 900 K ErAs3O9 is unstable, and would split into As2O5 and ErAsO4.

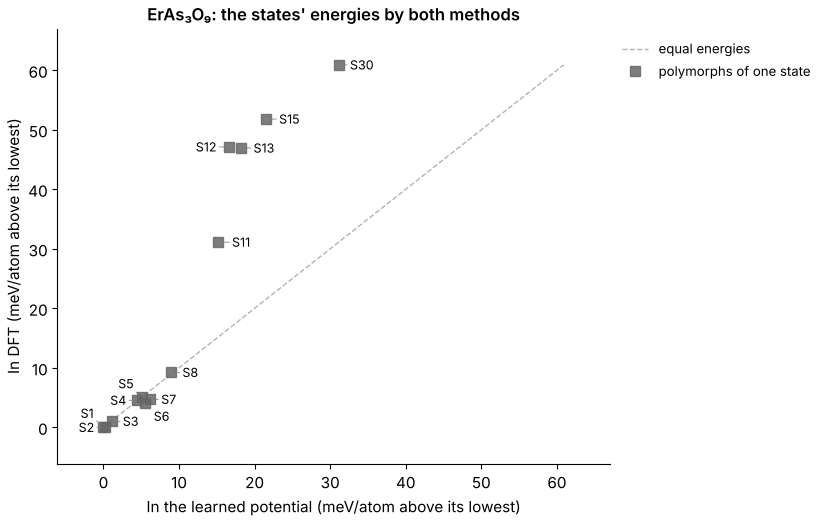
The static energies of the 13 states calculated in r²SCAN+rVV10 against the learned potential's, by polymorph. DFT puts S2 lowest, and the potential's lowest of these, S1, 0.1 meV/atom above it. After a common shift the two differ by 13.8 meV/atom, as a root mean square.

## Each polymorph's properties

The polymorphs' properties are for static structures, with no thermal expansion and no shift of the gap by vibrations.

Polymorph S2, which is taken as one ordered structure:
volume: 11.32 Å³/atom
r²SCAN+rVV10 gap: 4.069 eV
r²SCAN+rVV10 direct gap: 4.263 eV
mean inverse hole mass: 0.18 per electron mass
mean inverse electron mass: 2.17 per electron mass

Polymorph S1, which is taken as one ordered structure:
volume: 11.39 Å³/atom
r²SCAN+rVV10 gap: 4.155 eV
r²SCAN+rVV10 direct gap: 4.223 eV
mean inverse hole mass: 0.17 per electron mass
mean inverse electron mass: 2.15 per electron mass

Polymorph S3, which is taken as one ordered structure:
volume: 11.35 Å³/atom
r²SCAN+rVV10 gap: 4.091 eV
r²SCAN+rVV10 direct gap: 4.199 eV
mean inverse hole mass: 0.09 per electron mass
mean inverse electron mass: 2.18 per electron mass

Polymorph S6, which is taken as one ordered structure:
volume: 11.30 Å³/atom
r²SCAN+rVV10 gap: 4.126 eV
r²SCAN+rVV10 direct gap: 4.201 eV
mean inverse hole mass: 0.18 per electron mass
mean inverse electron mass: 2.16 per electron mass

Polymorph S4, which is taken as one ordered structure:
volume: 11.31 Å³/atom
r²SCAN+rVV10 gap: 4.152 eV
r²SCAN+rVV10 direct gap: 4.184 eV
mean inverse hole mass: 0.24 per electron mass
mean inverse electron mass: 2.18 per electron mass

Polymorph S7, which is taken as one ordered structure:
volume: 11.30 Å³/atom
r²SCAN+rVV10 gap: 4.088 eV
r²SCAN+rVV10 direct gap: 4.158 eV
mean inverse hole mass: 0.11 per electron mass
mean inverse electron mass: 2.17 per electron mass

Polymorph S5, which is taken as one ordered structure:
volume: 11.27 Å³/atom
r²SCAN+rVV10 gap: 4.080 eV
r²SCAN+rVV10 direct gap: 4.162 eV
mean inverse hole mass: 0.22 per electron mass
mean inverse electron mass: 2.20 per electron mass

Polymorph S8, which is taken as one ordered structure:
volume: 11.23 Å³/atom
r²SCAN+rVV10 gap: 4.097 eV
r²SCAN+rVV10 direct gap: 4.239 eV
mean inverse hole mass: 0.28 per electron mass
mean inverse electron mass: 2.22 per electron mass

Polymorph S11, which is taken as one ordered structure:
volume: 12.02 Å³/atom
r²SCAN+rVV10 gap: 3.429 eV
r²SCAN+rVV10 direct gap: 3.496 eV
mean inverse hole mass: 0.20 per electron mass
mean inverse electron mass: 2.06 per electron mass

Polymorph S13, which is taken as one ordered structure:
volume: 14.90 Å³/atom
r²SCAN+rVV10 gap: 4.136 eV
r²SCAN+rVV10 direct gap: 4.157 eV
mean inverse hole mass: 0.12 per electron mass
mean inverse electron mass: 1.83 per electron mass

Polymorph S12, which is taken as one ordered structure:
volume: 15.45 Å³/atom
r²SCAN+rVV10 gap: 4.079 eV
r²SCAN+rVV10 direct gap: 4.079 eV
mean inverse hole mass: 0.30 per electron mass
mean inverse electron mass: 1.81 per electron mass

Polymorph S15, which is taken as one ordered structure:
volume: 15.20 Å³/atom
r²SCAN+rVV10 gap: 4.130 eV
r²SCAN+rVV10 direct gap: 4.149 eV
mean inverse hole mass: 0.17 per electron mass
mean inverse electron mass: 1.81 per electron mass

Polymorph S30, which is taken as one ordered structure:
volume: 13.63 Å³/atom
r²SCAN+rVV10 gap: 3.648 eV
r²SCAN+rVV10 direct gap: 3.650 eV
mean inverse hole mass: 0.35 per electron mass
mean inverse electron mass: 1.95 per electron mass

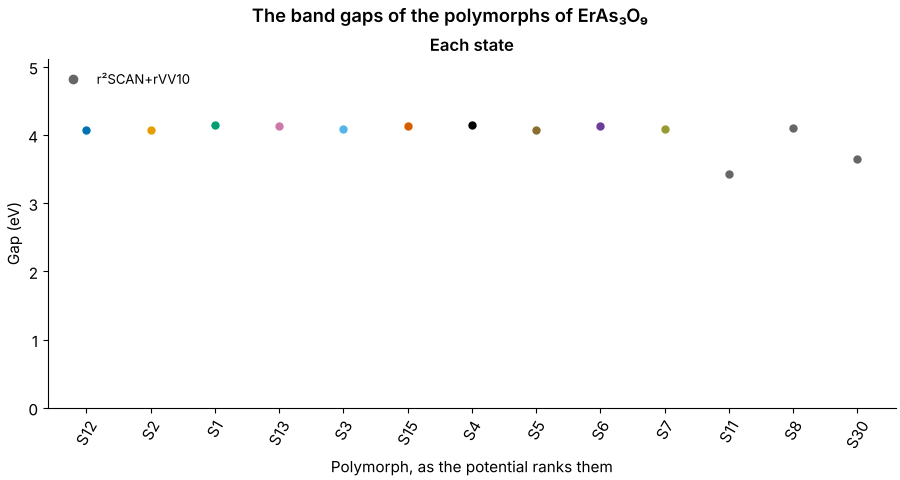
The gaps of each polymorph's states that have DFT; in r²SCAN+rVV10 S12 has 4.08 eV.

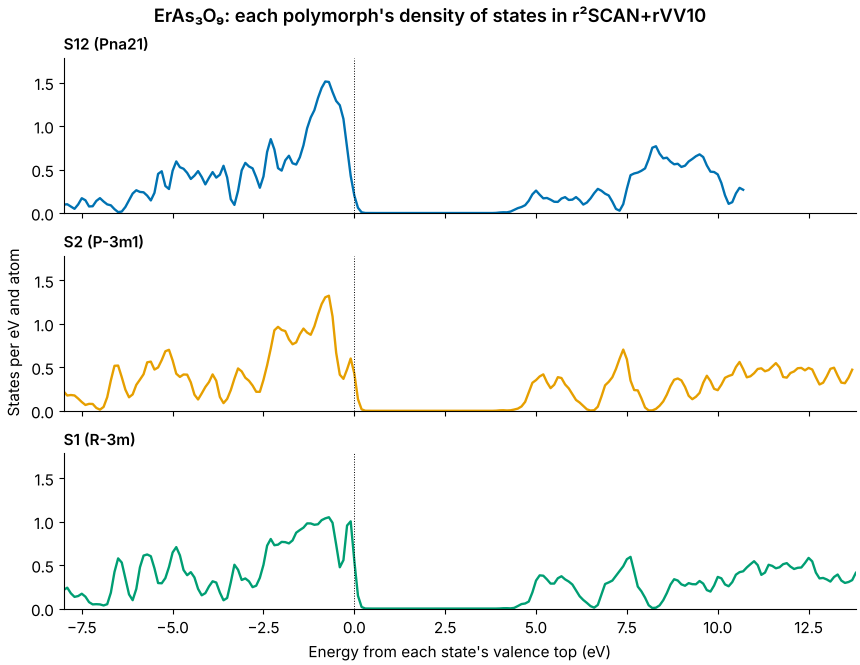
The density of states of S12, S2 and S1, the lowest 3 polymorphs in the potential at 300 K that have DFT. Each state's valence top is put at 0, and each is smeared by 0.1 eV.
